# The vibrations of CrGaPRu3O9

The nominal charges in CrGaPRu3O9 are Cr +3, Ga +3, P +3, Ru +3 and O -2. These are the harmonic vibrations of its low states, in a learned interatomic potential.

## S1, at 0.0 meV/atom

Harmonic phonons, in a supercell of 90 atoms: the mean frequency is 13.38 THz and the highest 31.66 THz.
At the few wave vectors tested for instability, no mode lies below 0.3i THz.
The zero-point energy is 83.0 meV/atom. The vibrational free energy is 65.5 meV/atom at 300 K and -104.2 at 900 K, with entropies of 1.70 and 4.50 k per atom.

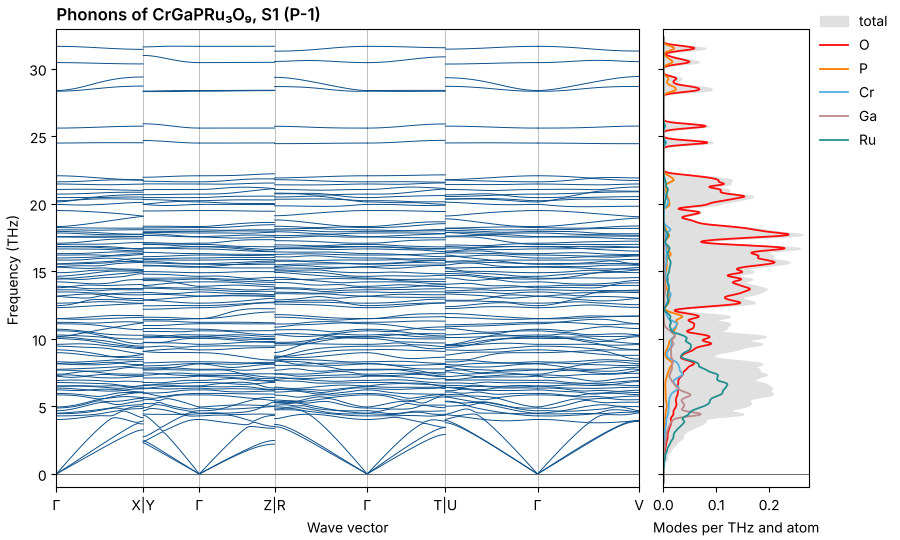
The phonon dispersion of S1, the lowest state, and its density of states by element, from finite displacements in a supercell of 960 atoms in the learned potential, with no splitting of longitudinal and transverse optical modes at Γ. No branch is imaginary. The top tenth of the frequency range, which ends near 31.7 THz, is 73% O and 26% P by kinetic energy, and the lowest 15% of the modes are 49% Ru, 25% Ga and 16% O.

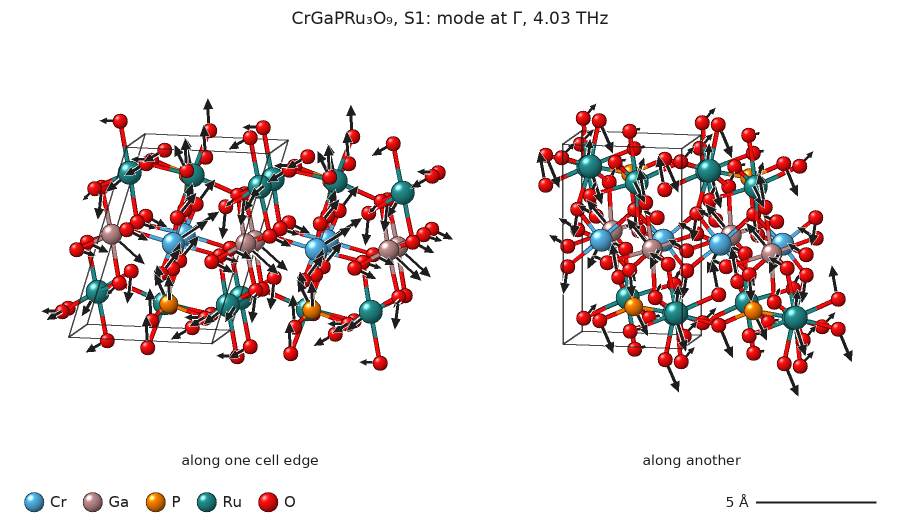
The lowest optical mode at Γ, in S1: 4.03 THz (135 cm⁻¹). By kinetic energy it is 42% Ru, 23% Ga, 16% O and 14% Cr. The arrows give the atoms' displacements, much enlarged and seen along two edges of the cell. Those under 15% of the largest are left out.

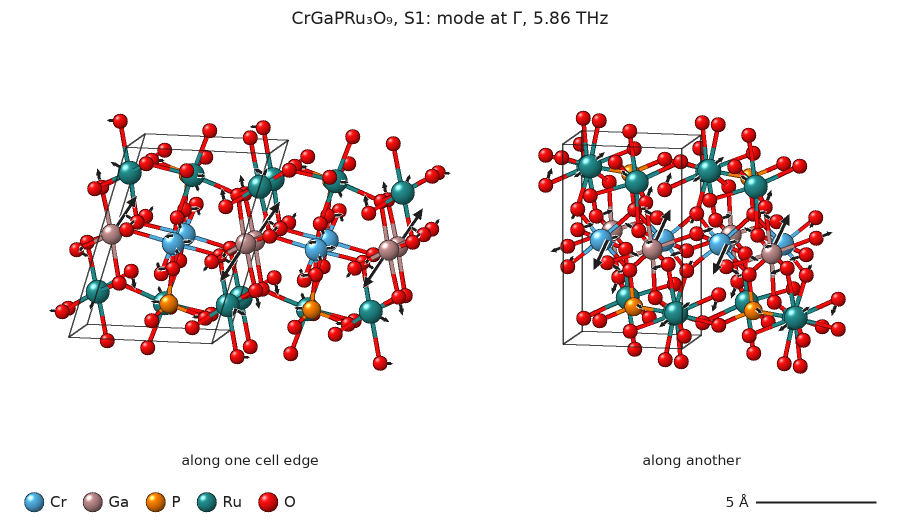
The mode at Γ in which Ga carries most of the motion, in S1: 5.86 THz (195 cm⁻¹). By kinetic energy it is 62% Ga and 27% Ru. The arrows give the atoms' displacements, much enlarged and seen along two edges of the cell. Those under 15% of the largest are left out.

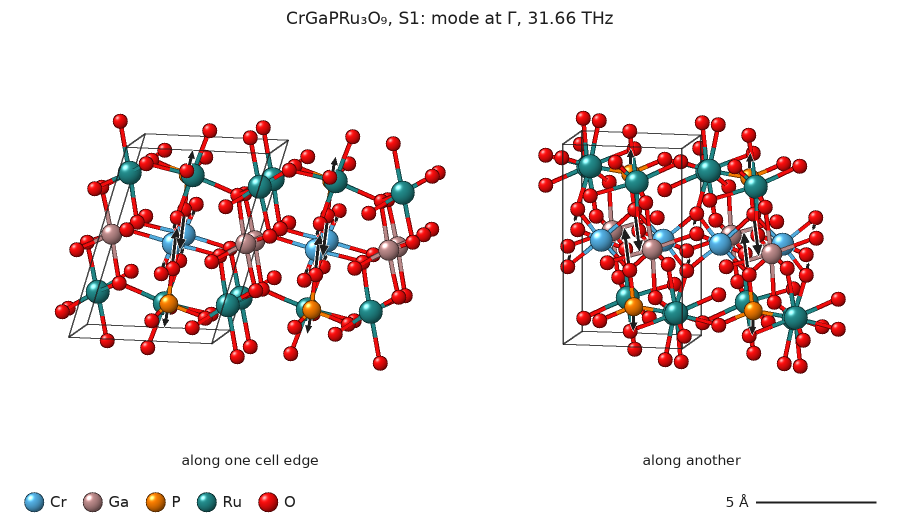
The highest mode at Γ, in S1: 31.66 THz (1056 cm⁻¹). By kinetic energy it is 74% O and 26% P. The arrows give the atoms' displacements, much enlarged and seen along two edges of the cell. Those under 15% of the largest are left out.

## S2, at +1.5 meV/atom

Harmonic phonons, in a supercell of 60 atoms: the mean frequency is 13.19 THz and the highest 37.45 THz.
At the few wave vectors tested for instability, no mode lies below 0.3i THz.
The zero-point energy is 81.8 meV/atom. The vibrational free energy is 60.8 meV/atom at 300 K and -119.8 at 900 K, with entropies of 1.91 and 4.71 k per atom.

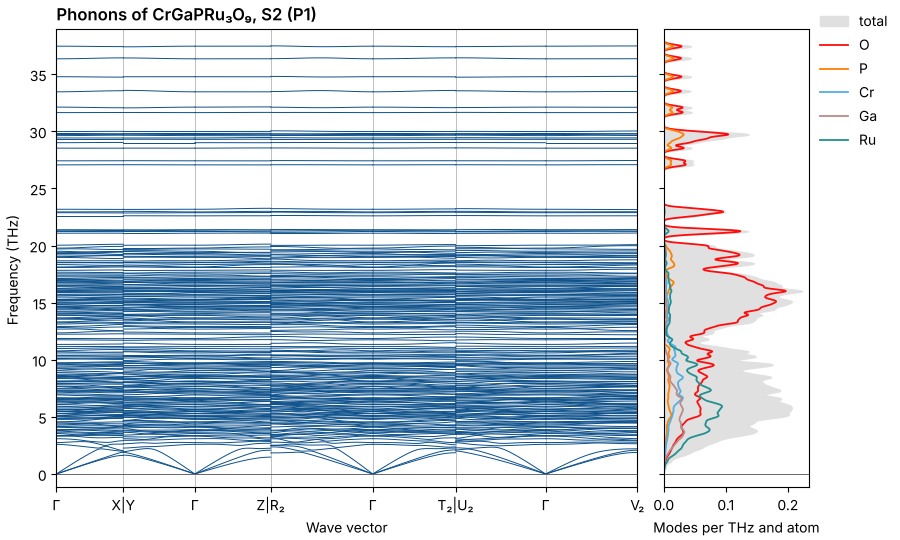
The phonon dispersion of S2, at +1.5 meV/atom, and its density of states by element, from finite displacements in a supercell of 480 atoms in the learned potential, with no splitting of longitudinal and transverse optical modes at Γ. No branch is imaginary. The top tenth of the frequency range, which ends near 37.5 THz, is 65% O and 35% P by kinetic energy, and the lowest 15% of the modes are 46% Ru, 24% O and 20% Ga.

## S21, at +5.1 meV/atom

Harmonic phonons, in a supercell of 120 atoms: the mean frequency is 13.23 THz and the highest 34.31 THz.
At the few wave vectors tested for instability, no mode lies below 0.3i THz.
The zero-point energy is 82.1 meV/atom. The vibrational free energy is 61.7 meV/atom at 300 K and -117.3 at 900 K, with entropies of 1.88 and 4.68 k per atom.

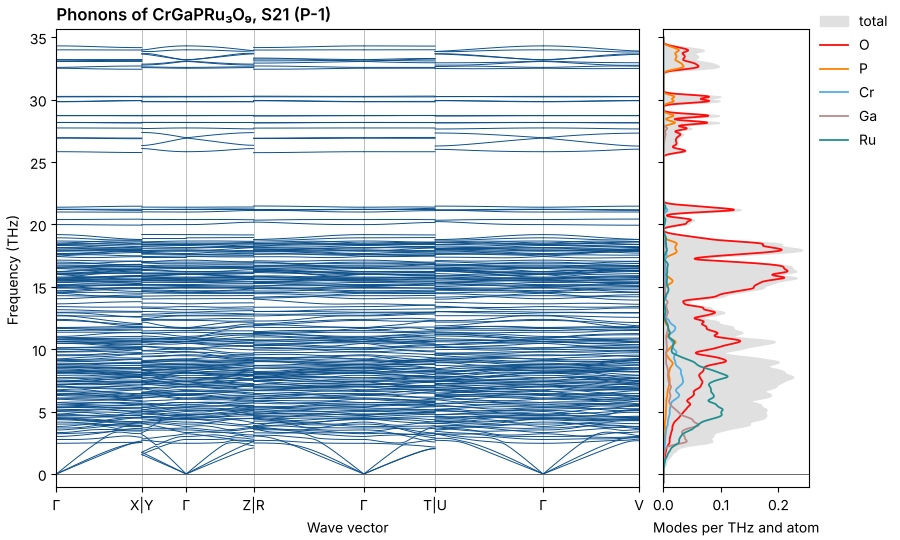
The phonon dispersion of S21, at +5.1 meV/atom, and its density of states by element, from finite displacements in a supercell of 960 atoms in the learned potential, with no splitting of longitudinal and transverse optical modes at Γ. No branch is imaginary. The top tenth of the frequency range, which ends near 34.3 THz, is 63% O and 37% P by kinetic energy, and the lowest 15% of the modes are 48% Ru, 28% Ga and 17% O.
